# The orderings of TbPrHf2F14 on framework F2

The nominal charges in TbPrHf2F14 are Tb +3, Pr +3, Hf +4 and F -1. This lists ways in which its elements can be arranged on one framework, each relaxed, atoms and cell together. These energies come from a learned interatomic potential, not from DFT, and are for static structures at zero pressure.

Framework F2 was taken from state S16. In its cell of 36 atoms, Pr and Tb share sites, which gives 6 arrangements. With the shared sites taken as alike it has space group C2/c, and 4 symmetry operations map the cell on itself. Symmetry leaves 3 distinct ones, and all were relaxed.

The mean cell, in Å and degrees: a 5.374, b 9.876, c 10.311, α 76.6, β 75.2, γ 74.6
Its other atoms, in fractional coordinates:
Hf 0.857 0.498 0.237
Hf 0.088 0.003 0.265
Hf 0.912 0.000 0.735
Hf 0.143 0.500 0.764
F 0.385 0.873 0.352
F 0.636 0.689 0.161
F 0.871 0.624 0.892
F 0.129 0.374 0.109
F 0.112 0.124 0.395
F 0.632 0.461 0.110
F 0.387 0.101 0.155
F 0.673 0.342 0.353
F 0.211 0.909 0.097
F 0.707 0.591 0.404
F 0.864 0.599 0.649
F 0.126 0.845 0.855
F 0.123 0.623 0.152
F 0.970 0.814 0.333
F 0.364 0.309 0.840
F 0.615 0.127 0.646
F 0.698 0.042 0.389
F 0.302 0.962 0.611
F 0.368 0.537 0.891
F 0.894 0.877 0.604
F 0.324 0.657 0.649
F 0.614 0.899 0.844
F 0.294 0.407 0.597
F 0.789 0.092 0.902
F 0.874 0.157 0.144
F 0.135 0.398 0.352
F 0.028 0.189 0.664
F 0.877 0.376 0.850
The shared sites:
1 0.431 0.719 0.987
2 0.568 0.281 0.013
3 0.634 0.782 0.513
4 0.365 0.219 0.487

Each line gives the elements on the shared sites in that order, the space group before relaxing if it isn't P1, the number of arrangements that symmetry makes the same as this one, the relaxed volume in Å³/atom, and the energy in meV per atom above the lowest state of TbPrHf2F14 that the search found. 

Pr Tb Tb Pr, Cc, ×2, 13.96, +8.5
Pr Pr Tb Tb, P-1, ×2, 13.95, +5.9
Tb Pr Tb Pr, C2, ×2, 13.95, +6.2

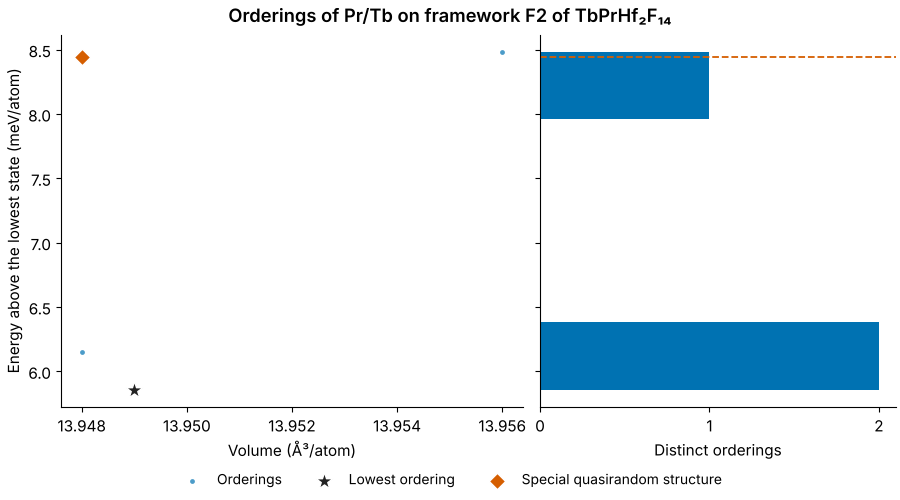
The 3 distinct orderings of Pr/Tb in the 36-atom cell of framework F2 lie from +5.9 to +8.5 meV/atom once relaxed. The special quasirandom structure lies at +8.4. The mean over all arrangements is +6.8.
